# The orderings of Na13Li5Cu4Ag2Cl24 on framework F3

The nominal charges in Na13Li5Cu4Ag2Cl24 are Na +1, Li +1, Cu +1, Ag +1 and Cl -1. This lists ways in which its elements can be arranged on one framework, each relaxed, atoms and cell together. These energies come from a learned interatomic potential, not from DFT, and are for static structures at zero pressure.

Framework F3 was taken from state S453. In its cell of 48 atoms, Li, Na, Cu and Ag share sites, which gives 17298277920 arrangements. With the shared sites taken as alike it has space group P1, and 1 symmetry operations map the cell on itself. 2241 distinct ones were relaxed. A lattice cluster expansion proposed most of them, by importance sampling, but every energy is the potential's own. In 166 the atoms left the framework as they relaxed.

The mean cell, in Å and degrees: a 9.416, b 10.143, c 10.189, α 98.2, β 89.9, γ 90.0
Its other atoms, in fractional coordinates:
Cl 0.646 0.082 0.083
Cl 0.651 0.954 0.705
Cl 0.648 0.819 0.328
Cl 0.654 0.706 0.953
Cl 0.662 0.584 0.576
Cl 0.653 0.451 0.199
Cl 0.657 0.328 0.821
Cl 0.657 0.207 0.449
Cl 0.332 0.419 0.409
Cl 0.321 0.292 0.037
Cl 0.321 0.161 0.668
Cl 0.317 0.046 0.288
Cl 0.315 0.914 0.907
Cl 0.313 0.788 0.527
Cl 0.314 0.667 0.155
Cl 0.322 0.541 0.788
Cl 0.994 0.745 0.753
Cl 0.989 0.621 0.370
Cl 0.985 0.502 0.998
Cl 0.993 0.374 0.618
Cl 0.987 0.253 0.256
Cl 0.984 0.123 0.885
Cl 0.986 0.997 0.508
Cl 0.990 0.879 0.138
The shared sites:
1 0.823 0.539 0.785
2 0.825 0.409 0.419
3 0.819 0.162 0.658
4 0.163 0.952 0.702
5 0.160 0.703 0.950
6 0.822 0.910 0.905
7 0.821 0.788 0.530
8 0.826 0.667 0.165
9 0.489 0.253 0.247
10 0.489 0.124 0.866
11 0.488 0.996 0.492
12 0.490 0.742 0.746
13 0.488 0.499 0.997
14 0.485 0.369 0.615
15 0.154 0.580 0.580
16 0.154 0.457 0.203
17 0.156 0.327 0.829
18 0.163 0.078 0.074
19 0.819 0.297 0.033
20 0.832 0.055 0.246
21 0.492 0.618 0.371
22 0.140 0.184 0.436
23 0.488 0.867 0.125
24 0.151 0.822 0.330

Each line gives the elements on the shared sites in that order, the space group before relaxing if it isn't P1, the number of arrangements that symmetry makes the same as this one, the relaxed volume in Å³/atom, and the energy in meV per atom above the lowest state of Na13Li5Cu4Ag2Cl24 that the search found. These are the 100 lowest of the 2241, in no order.

Li Na Na Cu Li Na Ag Li Na Na Na Na Na Li Na Na Na Na Cu Cu Cu Li Na Ag, ×1, 20.34, +3.7
Li Li Na Cu Li Na Na Na Na Na Na Na Na Na Li Na Na Na Cu Cu Cu Li Ag Ag, ×1, 20.28, +3.3
Li Na Na Cu Li Na Na Na Na Li Na Na Na Li Na Na Na Na Cu Cu Cu Li Ag Ag, ×1, 20.50, +2.6
Li Na Ag Cu Li Na Na Na Na Na Na Na Na Li Na Na Na Li Cu Cu Cu Li Na Ag, ×1, 20.43, +3.9
Li Na Na Cu Li Na Na Na Na Na Na Na Na Li Na Na Na Ag Cu Cu Cu Li Li Ag, ×1, 20.54, +3.0
Na Li Na Cu Li Na Na Na Na Na Na Na Na Li Na Na Na Li Cu Cu Cu Li Ag Ag, ×1, 20.39, +3.9
Li Na Li Cu Li Na Na Na Na Na Na Na Na Li Na Na Na Na Cu Cu Li Cu Ag Ag, ×1, 20.39, +4.0
Li Ag Na Cu Li Na Na Na Na Na Na Na Na Li Na Na Na Li Cu Cu Cu Li Ag Na, ×1, 20.43, +3.1
Li Na Na Cu Li Na Na Na Na Na Na Na Ag Li Na Na Na Li Cu Cu Cu Li Ag Na, ×1, 20.42, +3.0
Li Na Li Cu Cu Na Na Na Na Na Na Na Na Li Na Na Na Na Cu Li Cu Li Ag Ag, ×1, 20.41, +3.9
Li Na Na Cu Li Na Na Na Na Na Na Na Na Ag Na Na Na Li Cu Cu Cu Li Ag Li, ×1, 20.29, +3.1
Li Na Na Cu Li Na Na Na Na Na Na Na Na Li Na Na Na Li Cu Cu Cu Li Ag Ag, ×1, 20.43, +2.9
Li Na Na Cu Ag Na Na Na Na Na Li Na Na Li Na Na Na Na Cu Cu Cu Li Ag Li, ×1, 20.30, +3.4
Li Li Li Li Li Na Na Na Na Na Na Na Na Na Na Na Na Na Cu Cu Cu Cu Ag Ag, ×1, 20.48, +2.9
Li Na Li Cu Li Na Na Na Na Li Na Na Na Li Na Na Na Na Cu Cu Cu Na Ag Ag, ×1, 20.43, +3.5
Li Na Na Cu Li Na Na Li Na Na Na Na Na Li Na Na Na Na Cu Cu Cu Ag Li Ag, ×1, 20.42, +3.0
Li Na Na Cu Li Na Na Na Li Na Na Na Na Li Na Na Na Na Cu Cu Cu Li Ag Ag, ×1, 20.40, +2.7
Li Na Li Ag Li Na Na Na Na Na Na Na Na Li Na Na Na Na Cu Cu Cu Li Cu Ag, ×1, 20.34, +3.8
Li Na Li Cu Li Na Na Li Na Na Na Na Na Li Na Na Na Na Cu Cu Cu Na Ag Ag, ×1, 20.30, +3.5
Cu Na Na Li Na Li Li Na Na Ag Na Na Na Na Na Li Na Ag Cu Na Li Cu Cu Na, ×1, 20.38, +1.9
Li Na Li Cu Cu Na Na Na Na Na Na Na Na Li Na Na Na Na Li Cu Cu Li Ag Ag, ×1, 20.34, +3.3
Li Na Li Cu Ag Na Na Na Na Na Na Na Na Li Na Na Na Na Cu Cu Cu Li Li Ag, ×1, 20.36, +3.2
Li Na Na Cu Li Na Na Na Na Na Na Na Li Li Na Na Na Na Cu Cu Cu Li Ag Ag, ×1, 20.47, +3.5
Li Li Na Cu Li Na Na Na Na Na Na Na Na Li Na Na Na Na Cu Cu Cu Li Ag Ag, ×1, 20.42, +2.7
Li Na Li Cu Ag Na Na Na Na Na Na Na Na Li Na Na Li Na Cu Cu Cu Li Ag Na, ×1, 20.31, +3.2
Li Na Na Cu Li Na Na Na Na Na Li Na Na Li Na Na Na Na Cu Cu Cu Li Ag Ag, ×1, 20.46, +3.2
Li Na Na Cu Li Na Na Ag Na Na Na Na Na Li Na Na Na Li Cu Cu Cu Li Ag Na, ×1, 20.42, +2.9
Ag Na Li Cu Ag Na Na Na Na Li Na Na Na Li Na Na Na Na Cu Cu Cu Li Li Na, ×1, 20.42, +3.8
Li Na Na Cu Li Na Na Li Na Na Na Na Na Li Na Na Na Na Cu Cu Cu Li Ag Ag, ×1, 20.38, +1.9
Li Na Na Cu Li Na Na Li Na Na Na Na Na Ag Na Na Na Na Cu Cu Cu Li Ag Li, ×1, 20.29, +3.0
Li Na Na Cu Li Na Na Li Na Na Ag Na Na Li Na Na Na Na Cu Cu Cu Li Ag Na, ×1, 20.41, +3.2
Li Na Na Cu Li Na Na Na Na Ag Na Na Na Li Na Na Li Na Cu Cu Cu Li Ag Na, ×1, 20.44, +3.1
Li Na Li Cu Li Ag Na Na Na Na Na Na Na Li Na Na Na Na Cu Cu Cu Li Ag Na, ×1, 20.44, +2.3
Li Na Li Cu Li Na Na Na Na Na Na Na Na Li Na Na Na Na Cu Cu Cu Ag Ag Li, ×1, 20.36, +2.7
Li Na Na Cu Li Na Na Na Na Na Na Na Na Li Na Na Na Li Cu Cu Cu Ag Li Ag, ×1, 20.43, +2.6
Li Na Li Li Li Na Na Na Na Na Na Na Na Li Na Na Na Na Cu Cu Cu Cu Ag Ag, ×1, 20.44, +3.8
Na Na Na Cu Li Na Na Na Li Na Na Li Na Li Na Na Na Na Cu Cu Cu Li Ag Ag, ×1, 20.38, +3.5
Li Na Na Cu Li Na Na Na Na Na Na Ag Na Li Na Na Na Li Cu Cu Cu Li Na Ag, ×1, 20.44, +3.6
Na Na Na Cu Li Li Na Na Na Na Ag Na Na Na Na Na Na Li Cu Cu Cu Li Li Ag, ×1, 20.36, +3.8
Na Na Na Cu Li Na Na Na Na Na Na Li Na Li Na Na Na Li Cu Cu Cu Li Ag Ag, ×1, 20.42, +3.5
Li Na Li Cu Li Na Na Na Na Na Na Na Na Li Ag Na Na Na Cu Cu Cu Li Ag Na, ×1, 20.43, +3.1
Li Li Na Cu Li Na Na Na Na Na Na Na Na Na Na Na Na Li Cu Cu Cu Li Ag Ag, ×1, 20.26, +4.0
Li Na Li Cu Li Na Ag Na Na Na Na Na Na Li Na Na Na Na Cu Cu Cu Li Ag Na, ×1, 20.36, +2.1
Li Na Li Cu Li Na Na Na Na Na Na Na Na Li Na Ag Na Na Cu Cu Cu Ag Li Na, ×1, 20.42, +3.1
Li Na Na Cu Li Na Na Na Na Na Na Na Na Li Na Na Na Li Li Cu Cu Cu Ag Ag, ×1, 20.37, +3.8
Li Na Na Cu Li Na Na Na Na Na Na Na Na Li Li Na Na Na Cu Cu Cu Li Ag Ag, ×1, 20.43, +2.9
Li Na Na Cu Li Na Na Li Ag Na Na Na Na Li Na Na Na Na Cu Cu Cu Li Ag Na, ×1, 20.41, +3.3
Ag Na Na Cu Li Na Na Na Na Na Na Na Na Li Na Na Na Li Cu Cu Cu Li Li Ag, ×1, 20.45, +2.9
Li Na Li Cu Na Na Na Na Na Na Na Na Na Li Na Na Na Li Cu Cu Cu Li Ag Ag, ×1, 20.26, +3.9
Li Na Na Cu Li Li Na Na Na Na Na Na Na Li Na Na Na Na Cu Cu Cu Li Ag Ag, ×1, 20.44, +2.8
Li Na Na Cu Li Na Na Na Na Na Na Li Na Li Na Na Na Na Cu Cu Cu Li Ag Ag, ×1, 20.44, +2.8
Li Na Na Cu Li Na Na Na Na Na Na Na Na Li Na Na Na Li Cu Li Cu Cu Ag Ag, ×1, 20.39, +3.6
Li Na Li Cu Li Li Na Na Na Na Na Na Na Li Na Na Na Na Cu Cu Cu Na Ag Ag, ×1, 20.30, +3.6
Li Na Li Cu Li Na Na Na Na Na Na Na Na Li Na Na Na Na Ag Cu Cu Li Cu Ag, ×1, 20.39, +3.6
Li Na Na Cu Li Na Na Na Na Na Na Na Na Li Na Na Li Na Cu Cu Cu Li Ag Ag, ×1, 20.46, +3.0
Li Na Na Cu Li Na Na Li Ag Na Na Na Na Li Na Na Na Na Cu Cu Cu Li Na Ag, ×1, 20.38, +3.5
Li Na Na Cu Na Li Na Li Na Na Na Na Na Li Na Na Na Na Cu Cu Cu Li Ag Ag, ×1, 20.27, +3.8
Li Na Na Cu Li Na Na Li Na Na Na Na Na Ag Na Na Na Na Cu Cu Cu Li Li Ag, ×1, 20.38, +3.2
Li Na Li Cu Li Na Na Na Na Na Na Na Na Na Li Na Na Na Cu Cu Cu Li Ag Ag, ×1, 20.29, +3.9
Li Na Li Cu Li Na Na Na Na Na Na Na Na Li Na Na Na Na Cu Cu Cu Ag Li Ag, ×1, 20.45, +2.7
Li Na Li Cu Li Na Na Na Na Na Na Na Na Li Ag Na Na Na Cu Cu Cu Li Na Ag, ×1, 20.43, +4.0
Na Li Na Cu Li Na Na Li Na Na Ag Na Na Ag Na Na Na Na Cu Cu Cu Li Li Na, ×1, 20.30, +3.6
Li Na Na Cu Li Na Na Li Na Na Na Na Na Li Na Na Na Ag Cu Cu Cu Li Na Ag, ×1, 20.42, +3.9
Li Na Na Cu Ag Na Na Na Na Na Na Li Na Li Na Ag Na Li Cu Cu Cu Li Na Na, ×1, 20.30, +3.4
Li Na Na Cu Li Na Na Li Na Na Na Na Na Li Na Na Ag Na Cu Cu Cu Li Ag Na, ×1, 20.42, +3.4
Na Na Li Cu Li Na Na Na Na Li Na Na Na Li Na Na Na Na Cu Cu Cu Li Ag Ag, ×1, 20.46, +2.7
Li Li Na Cu Na Na Na Na Na Na Na Na Na Li Li Na Na Na Cu Cu Cu Li Ag Ag, ×1, 20.35, +3.7
Li Ag Li Cu Li Na Na Na Na Na Na Na Na Li Na Na Na Na Cu Cu Cu Li Ag Na, ×1, 20.43, +3.0
Li Na Li Cu Li Na Na Na Na Na Na Na Na Ag Na Na Na Na Cu Cu Cu Li Ag Li, ×1, 20.32, +3.2
Li Na Li Cu Li Na Na Na Na Na Na Na Na Li Na Na Na Na Cu Cu Cu Li Ag Ag, ×1, 20.37, +1.7
Li Na Li Cu Li Na Na Na Na Na Na Na Na Na Na Na Li Na Cu Cu Cu Li Ag Ag, ×1, 20.28, +3.3
Li Na Na Cu Li Ag Na Li Na Na Na Na Na Li Na Na Na Na Cu Cu Cu Li Ag Na, ×1, 20.43, +2.7
Li Na Na Cu Na Na Na Na Na Na Na Li Na Li Na Na Na Li Cu Cu Cu Li Ag Ag, ×1, 20.39, +3.9
Li Na Na Cu Cu Na Na Li Na Na Na Na Na Li Na Na Na Na Li Cu Cu Li Ag Ag, ×1, 20.36, +3.7
Li Na Na Cu Ag Na Na Li Na Na Na Na Na Li Na Na Na Na Cu Cu Cu Li Li Ag, ×1, 20.45, +3.6
Li Na Ag Cu Li Na Na Na Na Na Na Na Na Li Na Na Na Na Cu Cu Cu Li Li Ag, ×1, 20.53, +3.4
Li Na Na Cu Li Na Na Li Na Na Na Ag Na Li Na Na Na Na Cu Cu Cu Li Ag Na, ×1, 20.41, +3.2
Na Li Li Cu Li Na Na Na Na Na Na Na Na Li Na Na Na Na Cu Cu Cu Li Ag Ag, ×1, 20.39, +3.6
Li Na Na Cu Li Na Na Na Na Na Na Na Na Li Na Na Na Ag Cu Cu Cu Li Ag Li, ×1, 20.43, +3.1
Li Na Na Cu Li Li Na Na Na Na Na Na Na Li Na Na Na Li Cu Cu Cu Na Ag Ag, ×1, 20.42, +3.6
Li Na Na Cu Li Na Ag Na Na Na Li Na Na Li Na Na Na Na Cu Cu Cu Li Ag Na, ×1, 20.45, +3.6
Na Na Li Cu Li Na Na Na Na Na Na Na Na Li Li Na Na Na Cu Cu Cu Li Ag Ag, ×1, 20.37, +3.1
Li Na Li Cu Li Na Na Na Li Na Na Na Na Na Na Na Na Na Cu Cu Cu Li Ag Ag, ×1, 20.27, +3.4
Li Na Na Cu Li Na Na Na Na Na Na Na Ag Li Na Na Na Li Cu Cu Cu Li Na Ag, ×1, 20.42, +3.9
Li Na Li Cu Li Na Na Na Ag Na Na Na Na Li Na Na Na Na Cu Cu Cu Li Ag Na, ×1, 20.42, +2.9
Ag Na Li Cu Li Na Na Na Na Na Na Na Na Li Na Na Na Na Cu Cu Cu Li Li Ag, ×1, 20.46, +3.3
Ag Na Na Cu Li Na Na Na Na Na Na Na Na Li Na Na Na Li Cu Cu Cu Li Ag Li, ×1, 20.40, +3.9
Li Na Ag Cu Li Na Na Na Na Na Na Na Na Li Na Na Na Li Cu Cu Cu Li Ag Na, ×1, 20.43, +3.1
Li Li Na Cu Li Na Na Li Na Na Na Na Na Ag Na Na Na Na Cu Cu Cu Li Ag Na, ×1, 20.27, +2.8
Li Na Na Cu Li Na Ag Li Na Na Na Na Na Li Na Na Na Na Cu Cu Cu Li Ag Na, ×1, 20.35, +2.1
Li Na Li Cu Li Na Na Na Na Na Na Na Na Li Na Na Na Ag Cu Cu Cu Li Ag Na, ×1, 20.43, +2.2
Li Na Li Cu Li Na Na Na Na Na Na Na Na Li Na Na Na Na Cu Li Cu Cu Ag Ag, ×1, 20.41, +3.3
Li Na Li Cu Li Ag Na Na Na Na Na Na Na Li Na Na Na Na Cu Cu Cu Li Na Ag, ×1, 20.44, +3.8
Li Na Li Cu Li Na Na Na Na Ag Na Na Na Li Na Na Na Na Cu Cu Cu Li Ag Na, ×1, 20.41, +2.8
Li Na Li Cu Li Na Na Li Na Na Na Na Na Na Na Na Na Na Cu Cu Cu Li Ag Ag, ×1, 20.26, +3.6
Li Ag Na Cu Li Na Na Li Na Na Na Na Na Li Na Na Na Na Cu Cu Cu Li Na Ag, ×1, 20.35, +3.6
Li Na Na Cu Li Na Na Ag Na Na Na Na Na Li Na Na Na Li Cu Cu Cu Li Na Ag, ×1, 20.42, +3.9
Li Na Li Cu Li Na Na Na Na Na Na Ag Na Li Na Na Na Na Cu Cu Cu Li Na Ag, ×1, 20.34, +3.2
Li Na Ag Cu Li Na Na Li Na Na Na Na Na Li Na Na Na Na Cu Cu Cu Li Ag Na, ×1, 20.38, +2.3
Li Na Li Cu Li Na Na Li Na Na Na Na Na Li Ag Na Na Na Cu Cu Cu Ag Na Na, ×1, 20.29, +3.4

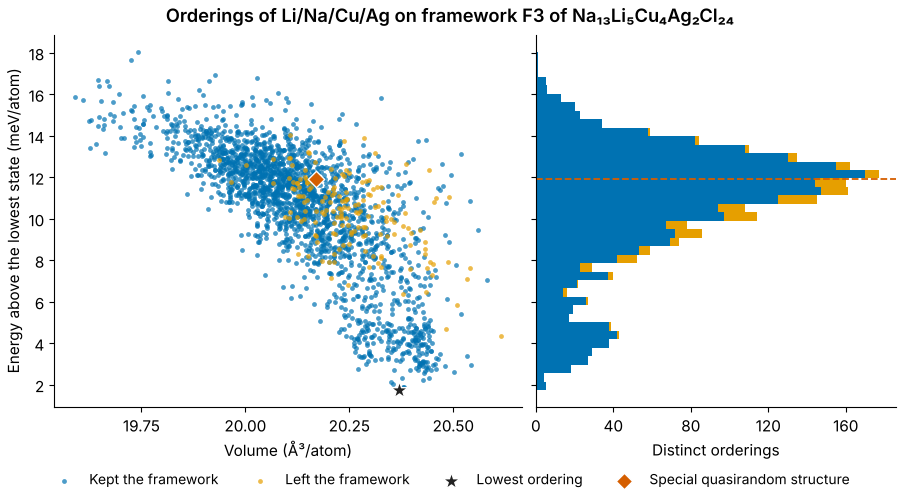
A sample of 2,241 orderings of Li/Na/Cu/Ag in the 48-atom cell of framework F3, weighted towards low energies, lies from +1.7 to +18.1 meV/atom once relaxed. The special quasirandom structure lies at +11.9. In 166 the atoms left the framework.
